# Adsorption of small molecules: Ba3Ta4Ga13, polymorph S3

Ba3Ta4Ga13 is treated as an alloy, with no charges.

## Set-up

The slabs are cut from polymorph S3, as DFT relaxed it. Its indices are those of the surface energies.

The adsorption energy is E = E_both − E_slab − E_molecule, which is negative where the molecule binds. It bears on how the crystal takes to air, and on its use as a sensor or a catalyst.

The face is (−1 0 0), on its best cut. It is the upper side of the (100) slab, whose other side differs and isn't searched. It is in a slab of 80 atoms whose surface cell is 8.86 by 8.12 Å at 90.0°, with one molecule in it. The sites are searched in PET-MAD, an open machine-learned potential trained on r²SCAN, with the D3 dispersion correction added. In each try the molecule is turned at random, lowered at a random place until it touches, and relaxed together with 14 of the slab's atoms. Those over 4 Å under the top are held. Water is also started split, as OH and H. A molecule counts as split if its own bonds have changed. After each try the molecule is taken away and the face relaxed again. If that lies over 0.05 eV under the clean face, the molecule has also set off a change of the face, and E_slab is the changed face's energy. A try doesn't count if it gains over 6 eV, if it only swaps an H with the slab, or if the molecule or a piece of it ends over 4.5 Å from the slab.

## The search

PET-MAD returned −403.0676 eV for the clean slab, and the following for the molecules alone.

| Molecule | Energy (eV) | Bonds (Å) |
| --- | --- | --- |
| H₂O | −15.3019 | O–H 0.96, O–H 0.96 |
| CO₂ | −24.7570 | C–O 1.16, C–O 1.16 |
| CO | −16.0395 | O–C 1.13 |
| NH₃ | −20.7768 | N–H 1.01, N–H 1.01, N–H 1.01 |

### H₂O

The contacts are the shortest distance from each of the molecule's elements to the slab, and name the molecule's atom first. The height is its mean above the face's outermost atom.

| Started | Ended | Energy (eV) | E_slab (eV) | Adsorption energy (eV) | Its bonds (Å) | Closest contacts (Å) | Height (Å) | Face's largest move (Å) | Counts |
| --- | --- | --- | --- | --- | --- | --- | --- | --- | --- |
| split | split | −420.3483 | −403.0676 | −1.979 | O–H 0.96 | H–Ga 1.68, O–Ga 2.06 | 1.09 | 0.35 | yes |
| split | split | −420.3480 | −403.0676 | −1.978 | O–H 0.96 | H–Ga 1.68, O–Ga 2.06 | 1.10 | 0.37 | yes |
| split | split | −420.2941 | −403.0676 | −1.925 | O–H 0.96 | H–Ga 1.66, O–Ga 2.06 | 1.15 | 0.19 | yes |
| split | split | −420.2930 | −403.0676 | −1.923 | O–H 0.96 | H–Ga 1.65, O–Ga 2.05 | 1.15 | 0.31 | yes |
| split | split | −420.2889 | −403.0676 | −1.919 | O–H 0.96 | H–Ga 1.66, O–Ga 2.05 | 1.16 | 0.44 | yes |
| split | split | −420.2126 | −403.0676 | −1.843 | O–H 0.96 | H–Ga 1.67, O–Ba 2.55 | 1.11 | 0.25 | yes |
| split | split | −420.1359 | −403.0676 | −1.766 | O–H 0.96 | H–Ga 1.63, O–Ba 2.57 | 1.20 | 0.25 | yes, though still falling |
| split | split | −419.7885 | −403.0676 | −1.419 | O–H 0.97 | O–Ga 2.04, H–Ga 2.46 | 1.12 | 0.26 | yes, though still falling |
| split | split | −419.7802 | −403.0676 | −1.411 | O–H 0.96 | O–Ga 2.02, H–Ga 2.45 | 1.11 | 0.45 | yes, though still falling |
| split | split | −419.7702 | −403.0676 | −1.401 | O–H 0.96 | H–Ga 1.75, O–Ga 2.06 | 0.65 | 0.48 | yes |
| split | split | −419.7666 | −403.0676 | −1.397 | H–H 0.75 | O–Ga 1.85, H–Ga 3.11 | 1.49 | 0.57 | yes |
| split | split | −419.6669 | −403.0676 | −1.297 | O–H 0.97 | O–Ga 2.08, H–Ga 2.46 | 1.12 | 0.34 | yes, though still falling |
| split | split | −419.6347 | −403.0676 | −1.265 | O–H 0.97 | H–Ga 1.69, O–Ga 1.99 | 0.24 | 1.05 | yes |
| whole | whole | −419.1751 | −403.0676 | −0.806 | O–H 0.97, O–H 0.98 | H–Ga 2.64, O–Ba 2.79 | 1.30 | 0.31 | yes |
| whole | whole | −419.1750 | −403.0676 | −0.805 | O–H 0.97, O–H 0.97 | H–Ga 2.66, O–Ba 2.80 | 1.31 | 0.31 | yes |
| whole | whole | −419.1709 | −403.0676 | −0.801 | O–H 0.97, O–H 0.97 | H–Ga 2.68, O–Ba 2.80 | 1.41 | 0.27 | yes |
| whole | whole | −419.1597 | −403.0676 | −0.790 | O–H 0.97, O–H 0.97 | H–Ga 2.64, O–Ba 2.80 | 1.35 | 0.67 | yes |
| whole | whole | −419.1347 | −403.0676 | −0.765 | O–H 0.96, O–H 1.00 | H–Ga 2.34, O–Ba 2.93 | 1.80 | 0.28 | yes |
| whole | whole | −419.1317 | −403.0676 | −0.762 | O–H 0.96, O–H 1.01 | H–Ga 2.42, O–Ba 2.96 | 2.19 | 0.18 | yes |
| whole | whole | −419.1307 | −403.0676 | −0.761 | O–H 0.96, O–H 1.01 | H–Ga 2.40, O–Ba 2.95 | 2.17 | 0.15 | yes |
| whole | whole | −419.1041 | −403.0676 | −0.735 | O–H 0.96, O–H 1.01 | H–Ga 2.32, O–Ba 2.94 | 2.00 | 0.32 | yes |
| whole | whole | −419.0709 | −403.0676 | −0.701 | O–H 0.96, O–H 0.99 | H–Ga 2.44, O–Ba 2.79 | 1.96 | 0.29 | yes |
| whole | whole | −419.0659 | −403.0676 | −0.696 | O–H 0.96, O–H 0.99 | H–Ga 2.46, O–Ba 2.81 | 1.98 | 0.36 | yes |
| whole | whole | −419.0444 | −403.0676 | −0.675 | O–H 0.96, O–H 1.00 | H–Ga 2.49, O–Ba 2.77 | 2.41 | 0.09 | yes |
| whole | whole | −419.0311 | −403.0676 | −0.662 | O–H 0.97, O–H 0.97 | O–Ba 2.96, H–Ba 3.39 | 2.33 | 0.20 | yes |
| whole | whole | −419.0222 | −403.0676 | −0.653 | O–H 0.96, O–H 0.99 | H–Ga 2.52, O–Ba 2.77 | 2.33 | 0.28 | yes |
| whole | whole | −419.0140 | −403.0676 | −0.644 | O–H 0.96, O–H 0.99 | H–Ga 2.55, O–Ba 2.78 | 2.32 | 0.07 | yes |
| split | split | −418.6667 | −403.0676 | −0.297 | O–H 0.97 | H–Ga 2.34, O–Ba 2.68 | 0.89 | 0.84 | yes, though still falling |

### CO₂

| Started | Ended | Energy (eV) | E_slab (eV) | Adsorption energy (eV) | Its bonds (Å) | Closest contacts (Å) | Height (Å) | Face's largest move (Å) | Counts |
| --- | --- | --- | --- | --- | --- | --- | --- | --- | --- |
| whole | whole | −429.3364 | −403.0676 | −1.512 | C–O 1.25, C–O 1.30 | C–Ga 2.06, O–Ba 2.54 | 1.25 | 0.33 | yes, though still falling |
| whole | whole | −428.2642 | −403.0676 | −0.440 | C–O 1.16, C–O 1.17 | O–Ba 2.92, C–Ba 3.74 | 3.05 | 0.49 | yes |
| whole | whole | −428.2639 | −403.0676 | −0.439 | C–O 1.16, C–O 1.16 | O–Ba 3.96, C–Ga 4.08 | 2.83 | 0.10 | yes |
| whole | whole | −428.2549 | −403.0676 | −0.430 | C–O 1.16, C–O 1.17 | O–Ba 2.97, C–Ba 3.75 | 2.92 | 0.22 | yes |
| whole | whole | −428.2536 | −403.0676 | −0.429 | C–O 1.16, C–O 1.17 | O–Ba 2.94, C–Ba 3.71 | 3.03 | 0.11 | yes |
| whole | whole | −428.2506 | −403.0676 | −0.426 | C–O 1.16, C–O 1.16 | O–Ga 3.94, C–Ga 4.16 | 2.79 | 0.28 | yes |
| whole | whole | −428.2448 | −403.0676 | −0.420 | C–O 1.15, C–O 1.18 | O–Ba 3.07, C–Ga 3.41 | 2.45 | 0.37 | yes |
| whole | whole | −428.2415 | −403.0676 | −0.417 | C–O 1.15, C–O 1.18 | O–Ba 3.06, C–Ga 3.36 | 2.39 | 0.28 | yes |
| whole | whole | −428.2248 | −403.0676 | −0.400 | C–O 1.17, C–O 1.17 | O–Ba 2.99, C–Ga 3.55 | 2.49 | 0.17 | yes |
| whole | whole | −428.2202 | −403.0676 | −0.396 | C–O 1.16, C–O 1.17 | O–Ba 2.99, C–Ba 3.65 | 2.64 | 0.14 | yes |
| whole | whole | −428.1870 | −403.0676 | −0.362 | C–O 1.16, C–O 1.17 | O–Ba 3.07, C–Ga 3.48 | 2.44 | 0.65 | yes |
| whole | whole | −428.1856 | −403.0676 | −0.361 | C–O 1.16, C–O 1.17 | O–Ba 2.96, C–Ga 3.60 | 2.92 | 0.24 | yes |
| whole | whole | −428.1828 | −403.0676 | −0.358 | C–O 1.16, C–O 1.17 | O–Ba 2.95, C–Ga 3.67 | 3.14 | 0.11 | yes |
| whole | whole | −428.1582 | −403.0676 | −0.334 | C–O 1.16, C–O 1.17 | O–Ba 3.01, C–Ba 3.97 | 3.82 | 0.10 | yes |

### CO

| Started | Ended | Energy (eV) | E_slab (eV) | Adsorption energy (eV) | Its bonds (Å) | Closest contacts (Å) | Height (Å) | Face's largest move (Å) | Counts |
| --- | --- | --- | --- | --- | --- | --- | --- | --- | --- |
| whole | whole | −419.6030 | −403.0676 | −0.496 | O–C 1.18 | C–Ga 2.49, O–Ba 2.95 | 1.71 | 0.41 | yes |
| whole | whole | −419.6029 | −403.0676 | −0.496 | O–C 1.17 | C–Ga 2.60, O–Ba 3.04 | 1.78 | 0.47 | yes |
| whole | whole | −419.5996 | −403.0676 | −0.493 | O–C 1.17 | C–Ga 2.63, O–Ba 3.05 | 1.83 | 0.06 | yes |
| whole | whole | −419.5994 | −403.0676 | −0.492 | O–C 1.17 | C–Ga 2.61, O–Ba 2.98 | 1.79 | 0.09 | yes |
| whole | whole | −419.5980 | −403.0676 | −0.491 | O–C 1.17 | C–Ga 2.58, O–Ba 2.97 | 1.77 | 0.11 | yes |
| whole | whole | −419.5978 | −403.0676 | −0.491 | O–C 1.18 | C–Ga 2.46, O–Ba 2.94 | 1.66 | 0.07 | yes |
| whole | whole | −419.5971 | −403.0676 | −0.490 | O–C 1.17 | C–Ga 2.52, O–Ba 2.97 | 1.75 | 0.14 | yes |
| whole | whole | −419.4592 | −403.0676 | −0.352 | O–C 1.14 | C–Ba 3.00, O–Ga 3.77 | 2.05 | 0.07 | yes |
| whole | whole | −419.4592 | −403.0676 | −0.352 | O–C 1.14 | C–Ba 3.02, O–Ga 3.81 | 2.12 | 0.08 | yes |
| whole | whole | −419.4482 | −403.0676 | −0.341 | O–C 1.14 | C–Ba 2.97, O–Ga 3.73 | 2.26 | 0.11 | yes |
| whole | whole | −419.4387 | −403.0676 | −0.332 | O–C 1.14 | C–Ba 2.99, O–Ga 3.94 | 2.54 | 0.09 | yes |
| whole | whole | −419.4093 | −403.0676 | −0.302 | O–C 1.13 | C–Ba 3.03, O–Ga 4.03 | 2.99 | 0.08 | yes |
| whole | whole | −419.2693 | −403.0676 | −0.162 | O–C 1.14 | C–Ga 3.39, O–Ba 3.52 | 2.55 | 0.58 | yes |
| whole | whole | −419.1051 | −403.0676 | 0.002 | O–C 1.13 | O–Ba 3.10, C–Ba 4.22 | 3.52 | 0.06 | yes |

### NH₃

| Started | Ended | Energy (eV) | E_slab (eV) | Adsorption energy (eV) | Its bonds (Å) | Closest contacts (Å) | Height (Å) | Face's largest move (Å) | Counts |
| --- | --- | --- | --- | --- | --- | --- | --- | --- | --- |
| whole | whole | −424.5702 | −403.0676 | −0.726 | N–H 1.01, N–H 1.02, N–H 1.02 | H–Ga 2.93, N–Ba 2.94 | 2.03 | 0.24 | yes |
| whole | whole | −424.5691 | −403.0676 | −0.725 | N–H 1.01, N–H 1.02, N–H 1.02 | N–Ba 2.94, H–Ga 3.05 | 2.15 | 0.21 | yes |
| whole | whole | −424.5623 | −403.0676 | −0.718 | N–H 1.01, N–H 1.02, N–H 1.02 | H–Ga 2.89, N–Ba 2.94 | 1.97 | 0.28 | yes |
| whole | whole | −424.5617 | −403.0676 | −0.717 | N–H 1.02, N–H 1.02, N–H 1.02 | H–Ga 2.80, N–Ba 2.95 | 1.93 | 0.70 | yes |
| whole | whole | −424.5362 | −403.0676 | −0.692 | N–H 1.01, N–H 1.02, N–H 1.02 | N–Ba 2.93, H–Ga 3.19 | 2.43 | 0.19 | yes |
| whole | whole | −424.5355 | −403.0676 | −0.691 | N–H 1.01, N–H 1.02, N–H 1.02 | N–Ba 2.93, H–Ga 3.05 | 2.41 | 0.63 | yes |
| whole | whole | −424.5332 | −403.0676 | −0.689 | N–H 1.01, N–H 1.02, N–H 1.02 | N–Ba 2.93, H–Ga 3.17 | 2.51 | 0.19 | yes |
| whole | whole | −424.5269 | −403.0676 | −0.683 | N–H 1.01, N–H 1.02, N–H 1.02 | N–Ba 2.95, H–Ga 3.19 | 2.56 | 0.22 | yes |
| whole | whole | −424.5061 | −403.0676 | −0.662 | N–H 1.02, N–H 1.02, N–H 1.02 | N–Ba 2.93, H–Ba 3.28 | 2.56 | 0.59 | yes |
| whole | whole | −424.4830 | −403.0676 | −0.639 | N–H 1.01, N–H 1.01, N–H 1.02 | N–Ba 2.92, H–Ba 3.22 | 3.00 | 0.12 | yes |
| whole | whole | −424.4768 | −403.0676 | −0.632 | N–H 1.01, N–H 1.02, N–H 1.02 | N–Ba 2.92, H–Ga 3.19 | 2.76 | 0.28 | yes |
| whole | whole | −424.4739 | −403.0676 | −0.629 | N–H 1.01, N–H 1.01, N–H 1.02 | N–Ba 2.92, H–Ba 3.22 | 2.99 | 0.10 | yes |
| whole | whole | −424.4713 | −403.0676 | −0.627 | N–H 1.01, N–H 1.02, N–H 1.02 | N–Ba 2.92, H–Ba 3.23 | 2.94 | 0.08 | yes |
| whole | whole | −424.4540 | −403.0676 | −0.610 | N–H 1.01, N–H 1.01, N–H 1.02 | N–Ba 2.98, H–Ba 3.48 | 3.18 | 0.11 | yes |

For the most strongly bound try, H₂O, split, E = −420.3483 − (−403.0676) − (−15.3019) = −1.979 eV. The whole search took 12 minutes on a machine with 60 CPU cores.

## Result

| Molecule | PET-MAD (eV) | Closest contacts (Å) |
| --- | --- | --- |
| H₂O, split | −1.98 | H–Ga 1.68, O–Ga 2.06 |
| CO₂ | −1.51 or lower | C–Ga 2.06, O–Ba 2.54 |
| H₂O | −0.81 | H–Ga 2.64, O–Ba 2.79 |
| NH₃ | −0.73 | H–Ga 2.93, N–Ba 2.94 |
| CO | −0.50 | C–Ga 2.49, O–Ba 2.95 |

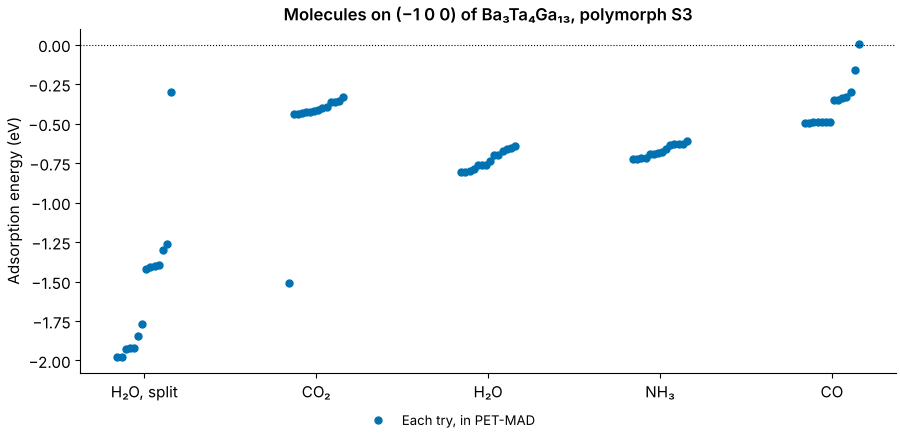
The adsorption energy at the end of each try that counts. Below zero the molecule is bound.

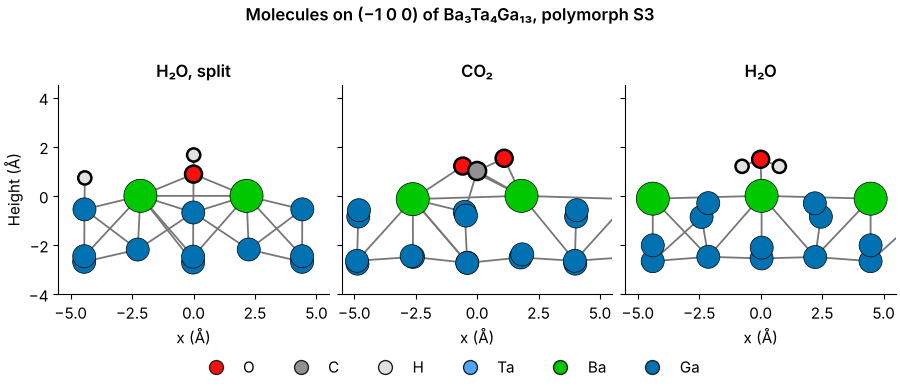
The geometries of the most strongly bound molecules in PET-MAD, seen along y, with a slice of the slab 7.2 Å deep. The molecule's atoms have heavy outlines and are drawn in front, and heights are from the face's outermost atom, which can lie outside the slice.

## Limits

These are static energies at 0 K for one molecule in each cell, with no zero-point energy or entropy. No barrier to splitting was calculated, and a search from random starts can miss the lowest site. Molecules with a spin, such as O₂, were left out, as PET-MAD has none. The lowest try of CO₂ hadn't finished relaxing, so its energy is an upper bound in PET-MAD. Spin–orbit coupling is left out, though it is strong in Ta. No try has a value in DFT, so these have no error bar.

## Warnings and later runs

These are from the report's output for this calculation, and apply here too.

PET-MAD usually overbinds CO₂. On other faces, DFT bound it more weakly in 95% of 257 checks, by a median of 0.15 eV, or 28%.
